# Raman spectra of a single crystal: Si3SnHgSe9, polymorph S58

The nominal charges in Si3SnHgSe9 are Si +4, Sn +4, Hg +2 and Se -2.

The state of this polymorph that was run is S64.

The modes are from r²SCAN+rVV10, and the response to a field from r²SCAN, in our DFT code.

A single crystal shows a mode's Raman tensor entry by entry. With the laser polarised along i and the analyser along j, a line's area goes as the square of the entry ij, summed over a degenerate mode's partners, times (ν₀ − ν)⁴ (n + 1)/ν, as in a powder. The tensors are those calculated for the Raman spectrum, in the Cartesian axes of the relaxed cell, and are printed in its log.

The largest area is that of the mode at 40 cm⁻¹ (A) in the geometry zz, where the squared entry is 4.8763 Å⁴/amu. With that as 100, at 532 nm and 300 K, the areas are:

| cm⁻¹ | Symmetry | xx | yy | zz | yz | xz | xy |
| --- | --- | --- | --- | --- | --- | --- | --- |
| 18.6 | A | 7.9 | 7.4 | 0.9 | 1.2 | 5.7 | 1.3 |
| 19.8 | A | 20.5 | 12.5 | 0.5 | 3.8 | 2.6 | 1.3 |
| 22.2 | A | 2.7 | 3.4 | 2.6 | 0.6 | 0.0 | 2.1 |
| 24.3 | A | 1.1 | 2.6 | 0.4 | 3.2 | 0.0 | 0.0 |
| 28.8 | A | 3.1 | 0.0 | 13.9 | 0.9 | 0.0 | 0.3 |
| 29.8 | A | 0.1 | 25.9 | 0.6 | 0.1 | 0.7 | 2.0 |
| 35.8 | A | 9.4 | 1.3 | 2.5 | 3.2 | 1.2 | 0.0 |
| 39.1 | A | 4.0 | 12.1 | 59.7 | 9.7 | 5.9 | 9.8 |
| 39.7 | A | 2.9 | 0.0 | 0.1 | 0.8 | 4.8 | 0.7 |
| 40.3 | A | 0.5 | 0.6 | 100.0 | 0.4 | 17.5 | 0.0 |
| 44.8 | A | 0.0 | 6.3 | 0.2 | 2.9 | 0.0 | 2.8 |
| 48.0 | A | 0.2 | 8.6 | 13.5 | 0.0 | 0.8 | 0.0 |
| 50.1 | A | 13.8 | 10.7 | 8.0 | 3.2 | 0.1 | 4.2 |
| 54.6 | A | 2.5 | 2.8 | 5.9 | 1.1 | 0.7 | 3.2 |
| 57.4 | A | 1.3 | 0.2 | 2.7 | 12.4 | 15.5 | 3.4 |
| 58.1 | A | 0.0 | 0.7 | 1.4 | 20.7 | 0.7 | 0.1 |
| 66.5 | A | 2.4 | 2.1 | 0.1 | 2.0 | 0.1 | 0.1 |
| 68.5 | A | 0.4 | 0.6 | 0.2 | 1.5 | 2.9 | 9.7 |
| 70.2 | A | 0.4 | 3.8 | 50.7 | 1.4 | 4.1 | 2.9 |
| 75.3 | A | 5.3 | 0.4 | 4.7 | 0.2 | 0.4 | 1.4 |
| 76.0 | A | 0.5 | 12.9 | 1.4 | 0.2 | 2.8 | 0.1 |
| 76.9 | A | 11.9 | 2.8 | 1.7 | 3.2 | 0.0 | 0.0 |
| 79.6 | A | 3.5 | 0.7 | 3.2 | 0.0 | 0.3 | 8.1 |
| 82.0 | A | 28.3 | 2.5 | 18.0 | 0.2 | 0.9 | 2.0 |
| 85.3 | A | 0.0 | 3.5 | 0.4 | 0.1 | 0.0 | 0.6 |
| 93.2 | A | 0.4 | 1.0 | 0.3 | 1.0 | 0.4 | 0.0 |
| 94.1 | A | 1.2 | 14.3 | 0.0 | 0.0 | 0.1 | 6.1 |
| 96.1 | A | 0.3 | 4.4 | 2.8 | 0.0 | 0.0 | 2.2 |
| 103.4 | A | 0.8 | 6.4 | 7.8 | 0.0 | 0.0 | 2.0 |
| 104.7 | A | 32.5 | 4.7 | 2.2 | 3.3 | 1.3 | 4.0 |
| 105.3 | A | 0.5 | 0.5 | 5.3 | 1.0 | 0.6 | 0.0 |
| 109.6 | A | 0.8 | 0.8 | 0.8 | 0.5 | 3.7 | 0.0 |
| 112.3 | A | 16.7 | 0.6 | 0.8 | 8.0 | 0.2 | 0.5 |
| 115.9 | A | 1.6 | 24.6 | 17.7 | 0.8 | 0.0 | 0.3 |
| 120.5 | A | 0.2 | 1.1 | 2.8 | 0.1 | 0.0 | 3.3 |
| 125.2 | A | 7.8 | 1.0 | 7.9 | 0.1 | 1.0 | 0.7 |
| 131.6 | A | 0.3 | 0.6 | 1.4 | 0.8 | 0.3 | 5.6 |
| 132.4 | A | 6.8 | 4.7 | 2.7 | 0.0 | 0.3 | 0.4 |
| 134.8 | A | 2.4 | 0.4 | 2.1 | 0.7 | 0.1 | 0.1 |
| 136.2 | A | 36.8 | 32.5 | 34.0 | 0.1 | 0.1 | 0.0 |
| 137.9 | A | 1.5 | 10.2 | 5.4 | 1.9 | 1.6 | 0.0 |
| 139.2 | A | 0.2 | 3.8 | 0.6 | 0.3 | 1.0 | 3.0 |
| 141.5 | A | 5.5 | 15.7 | 6.5 | 0.7 | 0.4 | 2.9 |
| 159.3 | A | 10.0 | 28.1 | 7.6 | 0.4 | 0.5 | 0.5 |
| 163.6 | A | 11.6 | 0.0 | 3.4 | 0.0 | 0.1 | 0.4 |
| 180.1 | A | 98.2 | 34.5 | 39.8 | 0.0 | 0.0 | 3.7 |
| 180.7 | A | 0.3 | 11.9 | 3.3 | 0.1 | 0.0 | 1.6 |
| 188.8 | A | 32.6 | 34.7 | 54.5 | 0.0 | 0.3 | 0.6 |
| 190.5 | A | 48.9 | 49.8 | 78.2 | 0.2 | 0.0 | 0.6 |
| 200.4 | A | 1.9 | 9.6 | 0.4 | 0.0 | 0.0 | 0.0 |
| 204.5 | A | 1.9 | 1.8 | 0.0 | 0.0 | 0.2 | 8.6 |
| 213.0 | A | 0.1 | 0.2 | 1.6 | 0.0 | 0.0 | 0.1 |
| 214.1 | A | 0.2 | 0.2 | 1.5 | 0.1 | 0.2 | 1.0 |
| 215.6 | A | 2.8 | 0.8 | 0.1 | 0.7 | 0.4 | 0.0 |
| 218.4 | A | 0.3 | 1.3 | 4.7 | 0.0 | 0.1 | 0.4 |
| 219.8 | A | 0.2 | 0.9 | 0.2 | 2.3 | 0.0 | 1.4 |
| 222.4 | A | 0.2 | 2.1 | 0.9 | 0.0 | 0.7 | 0.0 |
| 228.2 | A | 4.7 | 0.1 | 0.0 | 0.1 | 0.7 | 0.5 |
| 229.2 | A | 2.8 | 0.7 | 0.5 | 0.8 | 0.4 | 1.5 |
| 231.0 | A | 0.0 | 15.9 | 1.9 | 0.1 | 0.3 | 0.1 |
| 233.0 | A | 20.6 | 12.4 | 3.3 | 0.0 | 1.5 | 0.0 |
| 244.8 | A | 3.5 | 4.6 | 3.0 | 0.0 | 0.1 | 0.0 |
| 250.4 | A | 2.1 | 1.7 | 9.1 | 0.0 | 0.1 | 0.1 |
| 339.5 | A | 1.7 | 0.3 | 1.1 | 0.4 | 0.1 | 0.6 |
| 342.7 | A | 5.8 | 0.3 | 0.3 | 0.0 | 0.5 | 0.8 |
| 389.0 | A | 0.0 | 0.4 | 0.8 | 0.3 | 0.0 | 0.4 |
| 391.7 | A | 0.6 | 0.6 | 0.1 | 0.1 | 0.2 | 0.0 |
| 393.3 | A | 0.0 | 0.1 | 0.0 | 0.1 | 0.0 | 1.0 |
| 401.4 | A | 1.4 | 0.0 | 4.5 | 0.0 | 0.5 | 0.6 |
| 404.6 | A | 1.7 | 0.7 | 0.0 | 0.0 | 0.0 | 0.0 |
| 405.9 | A | 0.9 | 0.0 | 0.3 | 0.0 | 0.2 | 1.7 |
| 406.5 | A | 0.0 | 0.5 | 0.0 | 0.7 | 0.0 | 0.3 |
| 408.5 | A | 0.3 | 0.5 | 3.6 | 0.2 | 0.1 | 0.6 |
| 423.8 | A | 5.2 | 5.5 | 8.1 | 0.1 | 0.1 | 0.1 |
| 427.1 | A | 8.5 | 2.0 | 2.2 | 0.2 | 0.8 | 0.2 |
| 432.3 | A | 0.2 | 0.1 | 2.5 | 0.5 | 0.0 | 0.3 |
| 450.5 | A | 0.0 | 1.2 | 0.2 | 0.1 | 0.0 | 0.0 |
| 456.6 | A | 0.0 | 0.1 | 0.2 | 0.1 | 0.1 | 0.0 |
| 464.3 | A | 0.5 | 0.1 | 0.6 | 0.1 | 0.0 | 0.0 |
| 470.0 | A | 0.0 | 1.2 | 0.9 | 0.4 | 0.5 | 0.8 |
| 472.0 | A | 0.7 | 0.1 | 0.6 | 0.2 | 0.0 | 0.1 |

The polar modes' values are for transverse waves, and a geometry that makes a longitudinal or an oblique wave would shift them.

The Raman tensors are static ones, which hold for a laser well below the crystal's electronic transitions. On its k-mesh, r²SCAN+rVV10 gives 1.59 eV for both the gap and the smallest direct gap. The r²SCAN run for the field gives a gap of 1.61 eV on its own mesh. The laser's 2.33 eV is above every gap calculated here, so the crystal is likely to absorb the light and scatter it resonantly.

These gaps are only a guide to where absorption starts, since semilocal functionals tend to make gaps too small, a k-mesh can miss the band edges, and excitons are left out. The modes' frequencies and symmetries don't depend on the laser, but the strengths are those of scattering far from resonance, and a spectrum measured with this laser may have different ones.

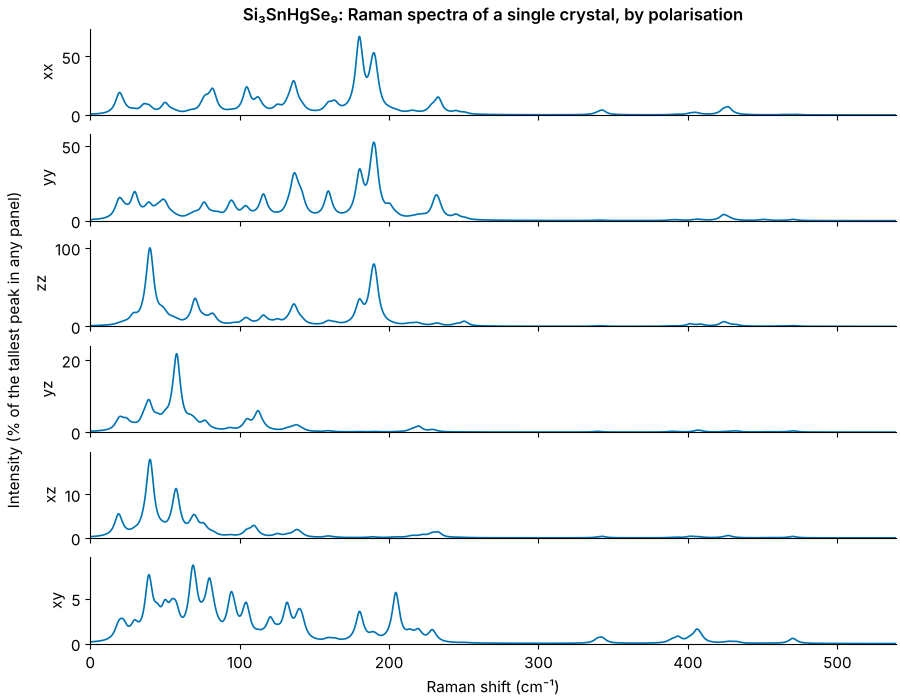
The Raman spectra of a single crystal of polymorph S58 of Si3SnHgSe9 at 532 nm and 300 K, with resonance left out. Each panel's two letters are the Cartesian axes along which the incoming and the scattered light are polarised, and each has its own scale. Lines are drawn 6 cm⁻¹ wide.
